# The melt: density, structure, diffusion and viscosity: Fr5Hg, polymorph S95

Fr5Hg is treated as an alloy, with no charges.

Classical molecular dynamics of the melt in the open learned potential PET-MAD (pet-mad-s v1.6.0), which learned r²SCAN, with diffusion from mean squared displacements and viscosity from the Green–Kubo relation. A melt has no memory of a polymorph, so this holds for the composition. The box holds 144 atoms for 41 ps, so the melt cannot part into two liquids or lose a gas as a real one might, and diffusion in so small a box is somewhat too slow. The nuclei are classical, and the potential has no explicit electrons. PET-MAD has no spin–orbit coupling, and no bar covers that. The atomic mass is taken as 223 for Fr, and the heat and damage of radioactive decay are left out.

A box of 144 atoms was melted at 956 K and drawn out into a cube. Copies were run at 1.05, 1.2 and 1.35 times 610 K, a working value that was set from the runs on polymorph S95 and is not a melting point. Each settled for 6 ps and was measured for 10 ps at zero pressure, and then ran for 25 ps at its mean volume with a weak thermostat. The time step was 3 fs.

A run is left out if it swelled to over 2.5 times the volume of the crystal at rest, as when something boils off, or if its volume drifted steadily by over 6% from the first three tenths of the measured stretch to the last three. So is any run hotter than one that swelled.

| T (K) | Volume over the crystal's | Drift (%) | Kept |
| --- | --- | --- | --- |
| 640 | 1.26 ± 0.03 | 6.0 | yes |
| 730 | 1.26 ± 0.04 | 6.2 | no |
| 820 | 1.32 ± 0.01 | 0.9 | no |

At 640 K the volume still changed by over 3%, so the values there are rough.

## Density and heat capacity

The enthalpy is measured from the crystal at rest, whose volume is 106.03 Å³ per atom. Errors are from five blocks, and are doubled, since a melt's blocks are correlated. The density is 1.66054 × 219.282/V, where 219.282 is the mean atomic mass.

| T set (K) | T found (K) | Enthalpy (meV/atom) | V (Å³/atom) | Density (g/cm³) |
| --- | --- | --- | --- | --- |
| 640 | 650 | 232.9 ± 5.0 | 133.97 ± 3.53 | 2.718 ± 0.072 |

A melt that is still settling, or boiling, shows a drift. These are successive tenths of each measured stretch, as the enthalpy and V.

| Tenth | 640 K |
| --- | --- |
| 1 | 235.0, 129.45 |
| 2 | 236.4, 130.99 |
| 3 | 225.4, 131.49 |
| 4 | 225.7, 130.88 |
| 5 | 225.1, 130.13 |
| 6 | 231.8, 132.91 |
| 7 | 234.7, 137.32 |
| 8 | 235.8, 137.88 |
| 9 | 235.8, 138.45 |
| 10 | 241.1, 138.96 |

## Structure

g(r) is the density of one element's atoms at a distance r from another's, over their mean density. It was gathered in steps of 0.05 Å, and is printed in steps of 0.1 Å from the first that isn't empty.

At 640 K:

| r (Å) | Hg–Hg | Hg–Fr | Fr–Fr |
| --- | --- | --- | --- |
| 2.65 | 2.48 | 0 | 0 |
| 2.75 | 7.50 | 0 | 0 |
| 2.85 | 11.65 | 0 | 0 |
| 2.95 | 11.97 | 0 | 0 |
| 3.05 | 10.23 | 0.02 | 0 |
| 3.15 | 8.30 | 0.09 | 0 |
| 3.25 | 7.83 | 0.34 | 0 |
| 3.35 | 5.88 | 0.67 | 0 |
| 3.45 | 3.98 | 1.33 | 0 |
| 3.55 | 2.38 | 1.94 | 0 |
| 3.65 | 2.32 | 2.50 | 0.01 |
| 3.75 | 1.95 | 3.00 | 0.01 |
| 3.85 | 2.25 | 3.08 | 0.02 |
| 3.95 | 1.86 | 3.10 | 0.06 |
| 4.05 | 0.97 | 3.03 | 0.08 |
| 4.15 | 1.12 | 2.77 | 0.17 |
| 4.25 | 1.01 | 2.44 | 0.30 |
| 4.35 | 1.41 | 2.18 | 0.42 |
| 4.45 | 1.18 | 1.78 | 0.58 |
| 4.55 | 0.77 | 1.68 | 0.77 |
| 4.65 | 1.16 | 1.68 | 0.98 |
| 4.75 | 1.15 | 1.45 | 1.23 |
| 4.85 | 1.03 | 1.20 | 1.31 |
| 4.95 | 1.01 | 1.10 | 1.51 |
| 5.05 | 1.01 | 1.06 | 1.53 |
| 5.15 | 1.47 | 1.00 | 1.63 |
| 5.25 | 1.42 | 0.93 | 1.68 |
| 5.35 | 1.66 | 0.86 | 1.71 |
| 5.45 | 1.32 | 0.88 | 1.75 |
| 5.55 | 1.92 | 0.82 | 1.79 |
| 5.65 | 1.62 | 0.86 | 1.76 |
| 5.75 | 1.64 | 0.79 | 1.79 |
| 5.85 | 2.02 | 0.82 | 1.70 |
| 5.95 | 1.25 | 0.84 | 1.72 |

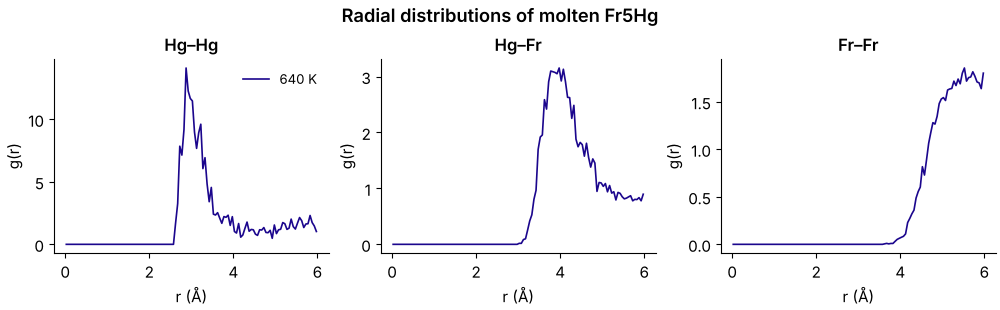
The radial distribution of each pair of elements in molten Fr5Hg, at 640 K.

The number of neighbours is the integral of 4πr²ρ g(r) out to the minimum after the first peak, on the finer steps. A peak under 0.8 doesn't count, and a pair is left out unless g(r), smoothed, then falls to under 1 and under 0.6 of the peak within the range gathered.

| T (K) | Pair | Peak (Å) | Height | Minimum (Å) | Of the second round the first | Of the first round the second |
| --- | --- | --- | --- | --- | --- | --- |
| 640 | Hg–Hg | 2.88 | 14.1 | 4.60 | 1.43 | 1.43 |
| 640 | Hg–Fr | 3.98 | 3.2 | 5.85 | 6.42 | 1.28 |

## Diffusion

The mean squared displacement of Hg, in Å²:

| Time (ps) | 640 K |
| --- | --- |
| 0.1 | 0.08 |
| 0.2 | 0.29 |
| 0.3 | 0.58 |
| 0.5 | 1.30 |
| 0.8 | 2.50 |
| 1.1 | 3.75 |
| 1.7 | 6.29 |
| 2.5 | 9.79 |
| 3.8 | 15.60 |
| 5.0 | 21.80 |
| 6.2 | 28.04 |
| 7.5 | 34.28 |
| 8.8 | 40.45 |
| 10.0 | 46.23 |

The mean squared displacement of Fr, in Å²:

| Time (ps) | 640 K |
| --- | --- |
| 0.1 | 0.07 |
| 0.2 | 0.27 |
| 0.3 | 0.58 |
| 0.5 | 1.39 |
| 0.8 | 2.73 |
| 1.1 | 3.99 |
| 1.7 | 6.46 |
| 2.5 | 9.87 |
| 3.8 | 15.46 |
| 5.0 | 21.46 |
| 6.2 | 27.53 |
| 7.5 | 34.20 |
| 8.8 | 40.93 |
| 10.0 | 47.11 |

D is a sixth of the slope between a tenth and four tenths of the run, with an error from resampling the atoms. The table has it in 10⁻⁵ cm²/s, which is a tenth of an Å²/ps.

| Element | 640 K |
| --- | --- |
| Hg | 8.13 ± 1.23 |
| Fr | 8.32 ± 0.52 |

## Viscosity

The viscosity is V/kT times the integral of a shear stress's correlation with itself. Five independent shear stresses were followed, each in two halves of the run, and the error is the standard error of those ten. The table has the integral in mPa s against its upper limit.

| Limit (ps) | 640 K |
| --- | --- |
| 0.2 | 0.15 ± 0.01 |
| 0.4 | 0.21 ± 0.02 |
| 0.6 | 0.23 ± 0.02 |
| 0.8 | 0.24 ± 0.03 |
| 1.0 | 0.27 ± 0.03 |
| 1.2 | 0.29 ± 0.04 |
| 1.4 | 0.30 ± 0.04 |
| 1.6 | 0.31 ± 0.05 |
| 1.8 | 0.33 ± 0.06 |
| 2.0 | 0.34 ± 0.07 |
| 2.2 | 0.35 ± 0.07 |
| 2.4 | 0.35 ± 0.08 |
| 2.6 | 0.36 ± 0.08 |
| 2.8 | 0.37 ± 0.09 |
| 3.0 | 0.39 ± 0.09 |
| 3.2 | 0.41 ± 0.10 |
| 3.4 | 0.44 ± 0.11 |
| 3.6 | 0.47 ± 0.11 |
| 3.8 | 0.48 ± 0.12 |
| 4.0 | 0.49 ± 0.13 |

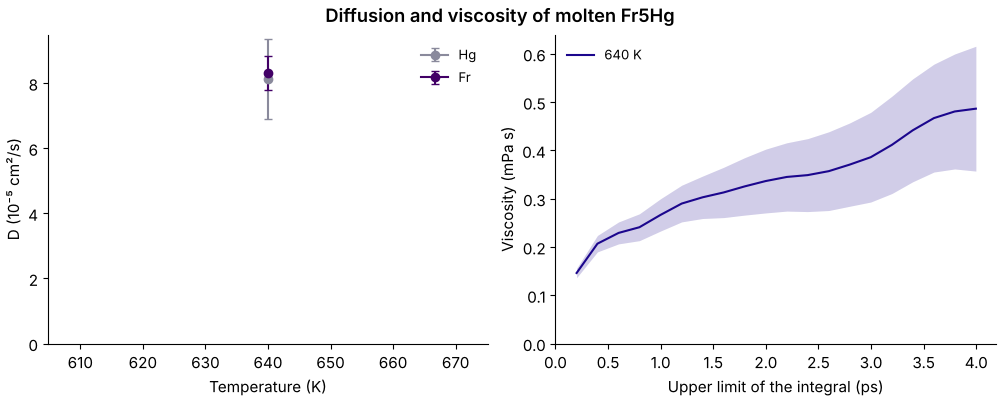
Each element's diffusion coefficient in molten Fr5Hg at the one temperature that was kept (left), and the Green–Kubo integral of its shear stress with its standard error (right). Its noise grows with the limit, so a viscosity is read from the first stretch that rises by under 15%, if there is one, and leaves out any later drift.

Noise grows with the limit, so the value taken is the mean over the first stretch, from 0.6, 1, 1.4 or 2 ps to twice that, in which the integral rises by under 15%. Half that stretch's change is added to its error in quadrature. Failing such a stretch the last is used, and gives only a lower limit if the rise is larger than the error. At 640 K it is over 0.40 ± 0.12 mPa s, from 2 to 4 ps.
